# Powder patterns and thermal motion: Be3V3Cu2IO12, polymorph S1

DFT here is VASP in r²SCAN+rVV10.

The nominal charges in Be3V3Cu2IO12 are Be +2, V +5, Cu +2, I -1 and O -2.

The phonons here are calculated in the learned interatomic potential that was used for the structure search.

A powder pattern is how a laboratory would recognise the phase. The lines' places follow from the cell by Bragg's law, λ = 2d sin θ, and their strengths from the structure factor F = Σ f·exp(−2π² g·U·g)·exp(2πi g·r), summed over the atoms. Here g is the reciprocal vector of length 1/d, r an atom's place, U its tensor of mean square displacements, and f its scattering strength. For X-rays f starts at the atomic number and falls with sin θ/λ, and for neutrons it's a fixed length, which doesn't grow with the atomic number. Both come from standard tables for neutral, natural atoms. The wavelength is set to λ = 1.5406 Å (copper Kα₁) throughout.

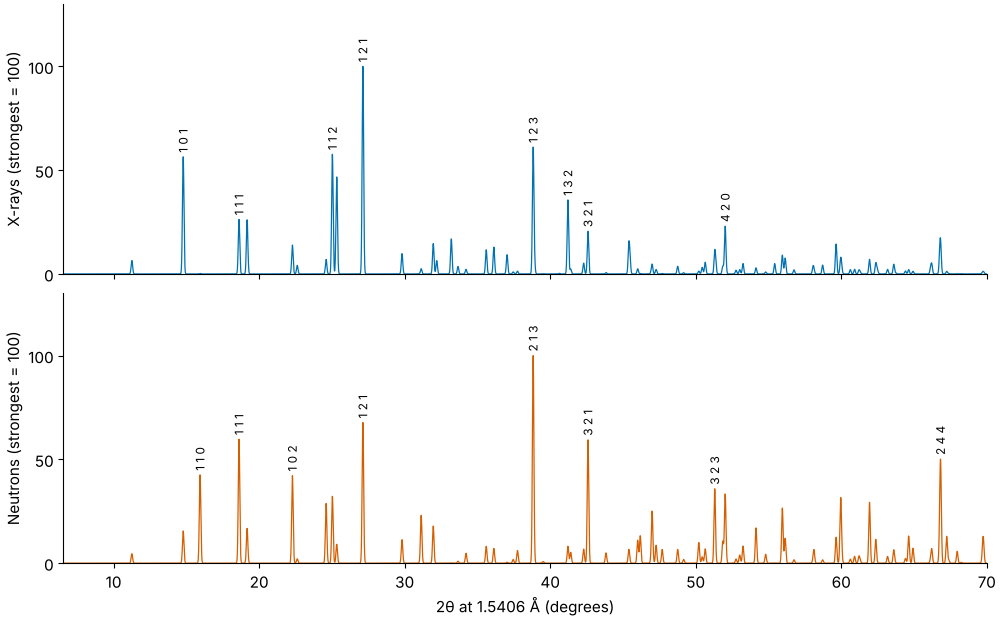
The calculated powder pattern of S1, for X-rays (top) and neutrons (bottom). Lines are given a full width of 0.12°, and some strong peaks are labelled, in the conventional cell of S1, by the reflection that adds the most at their top.

## Polymorph S1

DFT's static cell, in P4_2, has a = 7.835, b = 7.835 and c = 9.222 Å, with α = 90.0°, β = 90.0° and γ = 90.0°. The thermal strain comes from the learned potential's phonons in twelve strained cells. To first order it is the elastic compliance times Σ E·γ/V, where E is a mode's energy with its zero-point part, γ its Grüneisen tensor and V the volume. At 300 K that gives 0.26%, 0.26% and 0.30% along a, b and c. The cell then has a = 7.855, b = 7.855 and c = 9.250 Å, with α = 90.0°, β = 90.0° and γ = 90.0°, which is 0.8% larger in volume. The fractional coordinates are left as DFT's.

### Thermal motion

An atom of mass m has U = Σ E·e·e*/(m·ω²), averaged over the mesh's wave vectors and summed over the branches, where E is a mode's energy with its zero-point part and e the atom's part of its eigenvector. These come from the learned potential's harmonic phonons, on a mesh of 8×8×6. A finite mesh misses a little of the longest waves' motion. At 300 K the distinct sites have the following, in Å², with B = 8π²U for the mean.

| Element and Wyckoff letter | x | y | z | Least U | Middle | Greatest | Mean U | B |
| --- | --- | --- | --- | --- | --- | --- | --- | --- |
| Be d | 0.7718 | 0.0954 | 0.4925 | 0.0068 | 0.0077 | 0.0092 | 0.0079 | 0.62 |
| Be b | 0.5000 | 0.5000 | 0.7467 | 0.0068 | 0.0073 | 0.0100 | 0.0080 | 0.63 |
| O d | 0.3548 | 0.4150 | 0.3523 | 0.0058 | 0.0077 | 0.0147 | 0.0094 | 0.74 |
| O d | 0.1267 | 0.1179 | 0.1375 | 0.0065 | 0.0117 | 0.0189 | 0.0124 | 0.98 |
| O d | 0.2803 | 0.1012 | 0.4876 | 0.0053 | 0.0178 | 0.0231 | 0.0154 | 1.22 |
| O d | 0.6083 | 0.2261 | 0.4862 | 0.0059 | 0.0122 | 0.0210 | 0.0130 | 1.03 |
| O d | 0.1471 | 0.1232 | 0.8447 | 0.0055 | 0.0077 | 0.0128 | 0.0087 | 0.68 |
| O d | 0.3675 | 0.3749 | 0.6639 | 0.0058 | 0.0091 | 0.0107 | 0.0085 | 0.67 |
| V d | 0.2755 | 0.6005 | 0.9962 | 0.0044 | 0.0057 | 0.0064 | 0.0055 | 0.44 |
| V a | 0.0000 | 0.0000 | 0.2423 | 0.0045 | 0.0047 | 0.0080 | 0.0057 | 0.45 |
| Cu d | 0.3787 | 0.2133 | 0.8366 | 0.0057 | 0.0084 | 0.0099 | 0.0080 | 0.63 |
| I c | 0.5000 | 0.0000 | 0.0175 | 0.0071 | 0.0125 | 0.0146 | 0.0114 | 0.90 |

| T (K) | Mean U of Be | Mean U of O | Mean U of V | Mean U of Cu | Mean U of I |
| --- | --- | --- | --- | --- | --- |
| 0 | 0.0038 | 0.0038 | 0.0015 | 0.0019 | 0.0017 |
| 100 | 0.0046 | 0.0052 | 0.0023 | 0.0032 | 0.0041 |
| 200 | 0.0061 | 0.0080 | 0.0039 | 0.0055 | 0.0077 |
| 300 | 0.0079 | 0.0112 | 0.0056 | 0.0080 | 0.0114 |
| 400 | 0.0099 | 0.0146 | 0.0073 | 0.0106 | 0.0151 |
| 600 | 0.0140 | 0.0213 | 0.0108 | 0.0157 | 0.0227 |
| 900 | 0.0204 | 0.0317 | 0.0161 | 0.0235 | 0.0339 |

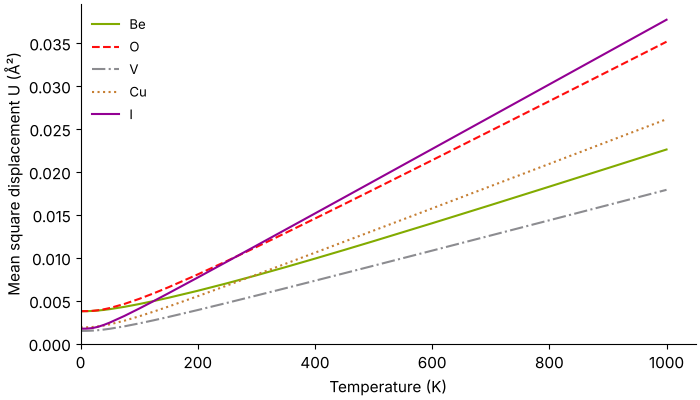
The harmonic mean square displacement along one direction in S1, averaged over directions and over each element's atoms. What remains at 0 K is zero-point motion.

### The strongest X-ray line, worked through

For 1 2 1, d = 3.2842 Å, so 2θ = 27.13° and sin θ/λ = 0.1522 per Å. Each element's sum is over its atoms in the calculated cell of 42, and holds their phases and thermal factors.

| Element | f (electrons) | Sum, real part | Imaginary part |
| --- | --- | --- | --- |
| Be | 2.44 | −3.783 | 0.183 |
| O | 6.43 | −4.943 | −1.170 |
| V | 18.58 | −3.843 | 0.088 |
| Cu | 25.28 | 1.329 | −2.196 |
| I | 45.55 | −1.948 | −0.215 |

Adding f times each sum gives |F| = 181.9 electrons. The line's strength is |F|² times the number of equivalent reflections, 8, times the Lorentz and polarisation factor (1 + cos²2θ)/(sin²θ·cos θ) = 33.5. Neutrons have the same form without the factor 1 + cos²2θ.

### Lines

From 2θ = 3.1° to 70°, 114 distinct reflections reach 1% of the strongest for X-rays or for neutrons. Reflections that overlap are listed apart.

| h k l | d (Å) | 2θ (°) | Equivalents | X-ray F (electrons) | X-ray strength (strongest = 100) | Neutron F (fm) | Neutron strength (strongest = 100) |
| --- | --- | --- | --- | --- | --- | --- | --- |
| 1 0 0 | 7.8555 | 11.25 | 4 | 28.2 | 7.4 | 9.5 | 4.6 |
| 1 0 1 | 5.9877 | 14.78 | 8 | 77.7 | 64.3 | 16.3 | 15.6 |
| 1 1 0 | 5.5547 | 15.94 | 4 | 7.8 | 0.3 | 41.1 | 42.8 |
| 1 1 1 | 4.7621 | 18.62 | 8 | 67.2 | 29.9 | 40.1 | 60.0 |
| 0 0 2 | 4.6252 | 19.17 | 2 | 137.9 | 29.7 | 43.7 | 16.8 |
| 1 0 2 | 3.9856 | 22.29 | 8 | 58.9 | 15.8 | 40.2 | 42.4 |
| 2 0 0 | 3.9277 | 22.62 | 4 | 46.0 | 4.7 | 12.8 | 2.1 |
| 2 0 1 | 3.6153 | 24.60 | 8 | 46.3 | 8.0 | 36.5 | 28.9 |
| 1 1 2 | 3.5543 | 25.03 | 8 | 135.4 | 65.7 | 39.2 | 32.4 |
| 2 1 0 | 3.5131 | 25.33 | 4 | 174.5 | 53.2 | 13.9 | 2.0 |
| 1 2 0 | 3.5131 | 25.33 | 4 | 1.5 | 0.0 | 26.3 | 7.1 |
| 1 2 1 | 3.2842 | 27.13 | 8 | 181.9 | 100.0 | 61.4 | 67.9 |
| 2 1 1 | 3.2842 | 27.13 | 8 | 67.5 | 13.8 | 3.0 | 0.2 |
| 2 0 2 | 2.9939 | 29.82 | 8 | 67.2 | 11.1 | 27.5 | 11.4 |
| 1 0 3 | 2.8702 | 31.14 | 8 | 35.8 | 2.9 | 40.8 | 23.2 |
| 2 1 2 | 2.7976 | 31.97 | 8 | 80.4 | 13.7 | 28.6 | 10.8 |
| 1 2 2 | 2.7976 | 31.97 | 8 | 36.8 | 2.9 | 23.2 | 7.1 |
| 2 2 0 | 2.7773 | 32.20 | 4 | 83.5 | 7.3 | 0.0 | 0.0 |
| 1 1 3 | 2.6959 | 33.20 | 8 | 98.9 | 19.2 | 3.1 | 0.1 |
| 2 2 1 | 2.6600 | 33.67 | 8 | 46.5 | 4.1 | 8.8 | 0.9 |
| 3 0 0 | 2.6185 | 34.22 | 4 | 52.5 | 2.5 | 28.7 | 4.8 |
| 3 0 1 | 2.5195 | 35.60 | 8 | 88.7 | 13.3 | 27.4 | 8.1 |
| 1 3 0 | 2.4841 | 36.13 | 4 | 4.9 | 0.0 | 29.8 | 4.7 |
| 3 1 0 | 2.4841 | 36.13 | 4 | 134.2 | 14.7 | 21.4 | 2.4 |
| 2 0 3 | 2.4254 | 37.04 | 8 | 82.7 | 10.6 | 6.9 | 0.5 |
| 1 3 1 | 2.3991 | 37.46 | 8 | 22.2 | 0.7 | 12.9 | 1.6 |
| 2 2 2 | 2.3810 | 37.75 | 8 | 32.2 | 1.5 | 25.1 | 6.1 |
| 2 1 3 | 2.3174 | 38.83 | 8 | 154.5 | 33.2 | 104.0 | 100.0 |
| 1 2 3 | 2.3174 | 38.83 | 8 | 158.2 | 34.8 | 6.8 | 0.4 |
| 0 0 4 | 2.3126 | 38.91 | 2 | 131.1 | 5.9 | 12.3 | 0.3 |
| 1 3 2 | 2.1884 | 41.22 | 8 | 139.5 | 23.7 | 30.3 | 7.6 |
| 3 1 2 | 2.1884 | 41.22 | 8 | 117.9 | 16.9 | 8.0 | 0.5 |
| 3 2 0 | 2.1787 | 41.41 | 4 | 47.0 | 1.3 | 35.4 | 5.2 |
| 2 3 0 | 2.1787 | 41.41 | 4 | 46.7 | 1.3 | 3.0 | 0.0 |
| 1 1 4 | 2.1349 | 42.30 | 8 | 71.8 | 5.9 | 29.3 | 6.8 |
| 3 2 1 | 2.1207 | 42.60 | 8 | 140.9 | 22.5 | 71.9 | 40.5 |
| 2 3 1 | 2.1207 | 42.60 | 8 | 29.3 | 1.0 | 49.6 | 19.3 |
| 2 2 3 | 2.0636 | 43.84 | 8 | 26.6 | 0.7 | 25.8 | 4.9 |
| 3 0 3 | 1.9959 | 45.40 | 8 | 124.3 | 15.1 | 30.6 | 6.6 |
| 2 0 4 | 1.9928 | 45.48 | 8 | 86.7 | 7.3 | 7.5 | 0.4 |
| 2 3 2 | 1.9710 | 46.01 | 8 | 54.4 | 2.8 | 40.2 | 11.1 |
| 4 0 0 | 1.9639 | 46.19 | 4 | 23.5 | 0.3 | 62.4 | 13.3 |
| 2 1 4 | 1.9316 | 47.00 | 8 | 58.0 | 3.0 | 59.8 | 23.6 |
| 1 2 4 | 1.9316 | 47.00 | 8 | 48.6 | 2.1 | 13.4 | 1.2 |
| 4 0 1 | 1.9211 | 47.28 | 8 | 52.5 | 2.5 | 36.4 | 8.7 |
| 4 1 0 | 1.9052 | 47.70 | 4 | 16.0 | 0.1 | 44.6 | 6.4 |
| 1 4 1 | 1.8661 | 48.76 | 8 | 34.0 | 1.0 | 32.0 | 6.4 |
| 4 1 1 | 1.8661 | 48.76 | 8 | 62.3 | 3.2 | 6.3 | 0.2 |
| 3 3 0 | 1.8516 | 49.17 | 4 | 40.7 | 0.7 | 24.3 | 1.8 |
| 3 3 1 | 1.8155 | 50.21 | 8 | 44.7 | 1.6 | 41.1 | 10.0 |
| 4 0 2 | 1.8077 | 50.44 | 8 | 68.3 | 3.6 | 22.9 | 3.1 |
| 1 0 5 | 1.8008 | 50.65 | 8 | 91.5 | 6.4 | 34.5 | 6.9 |
| 2 3 3 | 1.7794 | 51.30 | 8 | 106.6 | 8.4 | 36.8 | 7.7 |
| 3 2 3 | 1.7794 | 51.30 | 8 | 63.3 | 3.0 | 70.2 | 28.1 |
| 2 2 4 | 1.7772 | 51.37 | 8 | 76.4 | 4.3 | 9.1 | 0.5 |
| 1 4 2 | 1.7616 | 51.86 | 8 | 61.7 | 2.8 | 35.1 | 6.9 |
| 4 1 2 | 1.7616 | 51.86 | 8 | 44.5 | 1.4 | 25.5 | 3.7 |
| 4 2 0 | 1.7565 | 52.02 | 4 | 199.6 | 14.3 | 84.0 | 19.7 |
| 2 4 0 | 1.7565 | 52.02 | 4 | 169.1 | 10.3 | 62.7 | 11.0 |
| 1 1 5 | 1.7553 | 52.06 | 8 | 54.0 | 2.1 | 25.9 | 3.7 |
| 3 0 4 | 1.7334 | 52.77 | 8 | 54.2 | 2.0 | 19.1 | 2.0 |
| 4 2 1 | 1.7257 | 53.02 | 8 | 23.6 | 0.4 | 21.6 | 2.5 |
| 2 4 1 | 1.7257 | 53.02 | 8 | 53.9 | 2.0 | 16.1 | 1.4 |
| 3 3 2 | 1.7189 | 53.25 | 8 | 91.5 | 5.7 | 39.3 | 8.3 |
| 3 1 4 | 1.6926 | 54.14 | 8 | 63.3 | 2.6 | 47.9 | 12.0 |
| 1 3 4 | 1.6926 | 54.14 | 8 | 33.0 | 0.7 | 31.3 | 5.1 |
| 2 0 5 | 1.6737 | 54.81 | 8 | 41.5 | 1.1 | 29.0 | 4.3 |
| 4 0 3 | 1.6564 | 55.43 | 8 | 95.5 | 5.7 | 4.0 | 0.1 |
| 2 4 2 | 1.6421 | 55.95 | 8 | 118.9 | 8.6 | 62.5 | 19.4 |
| 4 2 2 | 1.6421 | 55.95 | 8 | 52.7 | 1.7 | 38.3 | 7.3 |
| 1 2 5 | 1.6369 | 56.14 | 8 | 97.9 | 5.8 | 37.3 | 6.9 |
| 2 1 5 | 1.6369 | 56.14 | 8 | 69.6 | 2.9 | 32.5 | 5.2 |
| 1 4 3 | 1.6208 | 56.75 | 8 | 56.2 | 1.9 | 16.7 | 1.3 |
| 3 3 3 | 1.5874 | 58.06 | 8 | 80.6 | 3.6 | 15.6 | 1.1 |
| 3 2 4 | 1.5858 | 58.12 | 8 | 47.5 | 1.3 | 34.1 | 5.5 |
| 5 0 0 | 1.5711 | 58.72 | 4 | 90.4 | 2.2 | 2.3 | 0.0 |
| 3 4 0 | 1.5711 | 58.72 | 4 | 91.4 | 2.3 | 25.9 | 1.5 |
| 4 3 1 | 1.5489 | 59.65 | 8 | 128.2 | 8.7 | 37.6 | 6.3 |
| 5 0 1 | 1.5489 | 59.65 | 8 | 113.2 | 6.8 | 29.4 | 3.9 |
| 3 4 1 | 1.5489 | 59.65 | 8 | 42.8 | 1.0 | 22.7 | 2.3 |
| 0 0 6 | 1.5417 | 59.95 | 2 | 219.0 | 6.3 | 152.0 | 25.8 |
| 1 5 0 | 1.5406 | 60.00 | 4 | 113.3 | 3.3 | 57.7 | 7.4 |
| 2 4 3 | 1.5263 | 60.62 | 8 | 59.2 | 1.8 | 19.9 | 1.7 |
| 5 1 1 | 1.5197 | 60.91 | 8 | 69.5 | 2.4 | 26.6 | 3.1 |
| 1 0 6 | 1.5129 | 61.22 | 8 | 64.2 | 2.1 | 27.5 | 3.3 |
| 3 0 5 | 1.5110 | 61.30 | 8 | 41.6 | 0.9 | 16.0 | 1.1 |
| 4 0 4 | 1.4969 | 61.94 | 8 | 128.7 | 8.0 | 83.3 | 29.4 |
| 5 0 2 | 1.4876 | 62.37 | 8 | 70.5 | 2.4 | 29.0 | 3.5 |
| 4 3 2 | 1.4876 | 62.37 | 8 | 32.1 | 0.5 | 20.3 | 1.7 |
| 3 4 2 | 1.4876 | 62.37 | 8 | 78.7 | 3.0 | 38.5 | 6.2 |
| 1 1 6 | 1.4856 | 62.47 | 8 | 71.0 | 2.4 | 4.7 | 0.1 |
| 4 1 4 | 1.4705 | 63.18 | 8 | 72.4 | 2.4 | 22.7 | 2.1 |
| 1 4 4 | 1.4705 | 63.18 | 8 | 14.5 | 0.1 | 16.7 | 1.1 |
| 5 1 2 | 1.4616 | 63.61 | 8 | 86.6 | 3.4 | 36.1 | 5.3 |
| 1 5 2 | 1.4616 | 63.61 | 8 | 64.5 | 1.9 | 17.1 | 1.2 |
| 3 3 4 | 1.4454 | 64.41 | 8 | 60.9 | 1.7 | 23.6 | 2.2 |
| 5 2 1 | 1.4409 | 64.63 | 8 | 24.2 | 0.3 | 51.6 | 10.6 |
| 2 5 1 | 1.4409 | 64.63 | 8 | 69.8 | 2.2 | 25.0 | 2.5 |
| 2 0 6 | 1.4351 | 64.93 | 8 | 57.4 | 1.4 | 42.7 | 7.2 |
| 2 1 6 | 1.4118 | 66.14 | 8 | 72.5 | 2.2 | 18.4 | 1.3 |
| 3 2 5 | 1.4102 | 66.22 | 8 | 101.6 | 4.3 | 33.8 | 4.4 |
| 2 3 5 | 1.4102 | 66.22 | 8 | 40.6 | 0.7 | 23.9 | 2.2 |
| 5 0 3 | 1.3999 | 66.77 | 8 | 113.6 | 5.3 | 52.4 | 10.5 |
| 4 3 3 | 1.3999 | 66.77 | 8 | 81.9 | 2.8 | 25.6 | 2.5 |
| 3 4 3 | 1.3999 | 66.77 | 8 | 66.6 | 1.8 | 19.3 | 1.4 |
| 2 4 4 | 1.3988 | 66.83 | 8 | 157.8 | 10.2 | 100.5 | 38.5 |
| 4 2 4 | 1.3988 | 66.83 | 8 | 86.3 | 3.1 | 30.0 | 3.4 |
| 5 2 2 | 1.3912 | 67.24 | 8 | 53.2 | 1.1 | 54.1 | 11.1 |
| 2 5 2 | 1.3912 | 67.24 | 8 | 27.1 | 0.3 | 22.4 | 1.9 |
| 4 4 0 | 1.3887 | 67.38 | 4 | 35.8 | 0.3 | 28.6 | 1.5 |
| 5 1 3 | 1.3781 | 67.97 | 8 | 15.8 | 0.1 | 39.2 | 5.7 |
| 2 2 6 | 1.3480 | 69.70 | 8 | 46.6 | 0.8 | 29.3 | 3.1 |
| 5 3 0 | 1.3472 | 69.75 | 4 | 11.8 | 0.0 | 63.3 | 7.2 |
| 4 0 5 | 1.3466 | 69.78 | 8 | 49.7 | 0.9 | 32.8 | 3.9 |

## Limits

Texture, absorption, anomalous scattering and diffuse scattering are left out. The neutron pattern is the nuclei's alone, with no magnetic lines. No separate long-range electric term is added to the phonons, so the splitting of longitudinal from transverse optical modes is missing at Γ and rough near it.
